# Polymorphs under pressure: K3RbV8Ag3AuO24, polymorph F1

DFT here is VASP in r²SCAN+rVV10.

The nominal charges in K3RbV8Ag3AuO24 are K +1, Rb +1, V +5, Ag +1, Au +1 and O -2.

## The polymorphs of K3RbV8Ag3AuO24 under pressure

Pressure favours the denser polymorph, since its free energy rises at a rate equal to its volume. All are counted from F1, which has the lowest free energy at 300 K among those calculated in DFT, though it need not have the lowest static energy. To first order, one that lies ΔF above it and differs in volume by ΔV overtakes it at P = −ΔF/ΔV, where one GPa times one Å³ is 6.2415 meV. The static energy ΔE gives a second estimate, without vibrations or the orderings' entropy.

No new runs are needed for this. A static energy is that of the polymorph's lowest state, as it was relaxed for the ranking in r²SCAN+rVV10, with no spin–orbit coupling, and a volume is the mean over its states by their shares at 300 K. The free energies are those of the polymorphs' ranking, which adds the learned potential's harmonic vibrations and the orderings' entropy to DFT's energies. A relaxation settles a volume only roughly, so a ΔV within a chosen 0.5%, here 0.074 Å³/atom, is taken to leave the crossing unresolved.

| polymorph | volume (Å³/atom) | ΔV (Å³/atom) | ΔF at 300 K (meV/atom) | static ΔE (meV/atom) | crossing at 300 K (GPa) | static crossing (GPa) |
| --- | --- | --- | --- | --- | --- | --- |
| F1 | 14.845 | 0.000 | 0.00 | 0.00 | — | — |
| S159 | 15.146 | +0.301 | +10.25 | +12.66 | none | none |
| S751 | 15.346 | +0.501 | +14.69 | +20.14 | none | none |
| S34 | 15.137 | +0.292 | +15.04 | +10.56 | none | none |
| S731 | 15.336 | +0.491 | +15.51 | +20.08 | none | none |
| S43 | 15.178 | +0.333 | +16.04 | +11.63 | none | none |
| S36 | 15.497 | +0.652 | +16.52 | +12.08 | none | none |
| F2 | 15.327 | +0.482 | +16.84 | +13.16 | none | none |
| F3 | 15.273 | +0.428 | +17.16 | +13.01 | none | none |
| S722 | 15.331 | +0.486 | +17.57 | +22.47 | none | none |
| F2-5 | 15.618 | +0.773 | +18.30 | +14.09 | none | none |
| S51 | 15.424 | +0.579 | +18.85 | +14.57 | none | none |
| S46 | 15.400 | +0.555 | +20.02 | +15.29 | none | none |
| S982 | 13.880 | -0.965 | +23.46 | +18.94 | 3.90 | 3.14 |
| S922 | 15.155 | +0.310 | +35.31 | +32.87 | none | none |
| F4 | 13.495 | -1.350 | +44.73 | +42.82 | 5.31 | 5.08 |

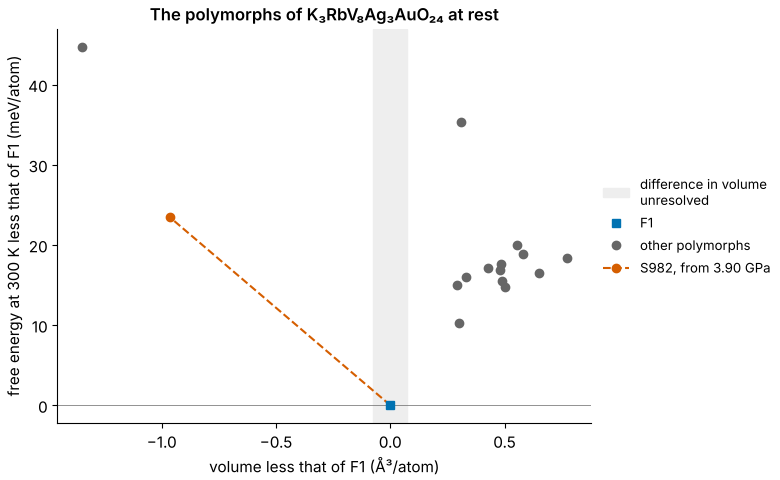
Each polymorph's free energy at 300 K against its static volume, both counted from those of F1. Pressure favours the points to the left. A dashed line leads to each polymorph that takes over, and its steepness is proportional to the pressure at which it does.

First order neglects that two polymorphs may compress differently, so it holds only at a pressure that is small beside the bulk modulus. That of F1's main ordering is 44.0 GPa, and the order is followed to a fifth of it, 8.8 GPa. At 300 K, S982 takes over from F1 at 23.46/(0.965 × 6.2415) = 3.90 GPa. Moving their difference in volume by 0.074 either way makes that 3.62 to 4.22 GPa, and each meV per atom of error in their free energies moves it by 0.17 GPa. Allowing for a volume that is up to 0.074 Å³/atom smaller than calculated, F4 might overtake S982 below 8.8 GPa.

warning: A takeover at over about a twelfth of the bulk modulus can be far off in first order, or not happen at all. The less dense polymorph is often the softer, so the difference in volume shrinks under pressure, which no range here covers.

### How far to trust it

The thermal terms are the learned potential's and harmonic, which is poor for a polymorph with soft modes, and nothing here measures their error. The volumes are static ones at rest, so thermal expansion is left out. Only polymorphs that were calculated in DFT are compared, so a denser one that is high at rest would be missed, and so would decomposition into other compounds.
